# Isotope shifts of the vibrations: Nb2V6SnO21, polymorph F1

The nominal charges in Nb2V6SnO21 are Nb +5, V +5, Sn +2 and O -2.

## Ordering F1-193 (P1)

It stands for 95% of the polymorph at 300 K. Its modes are its own, so what follows isn't averaged with other orderings.

The modes are from r²SCAN+rVV10 with a Hubbard U of 5.66 eV on V, in our DFT code. The log of the vibrations tells of the spins and the U.

Changing an isotope changes the masses and leaves the force constants alone, so the shifts show which atoms each line belongs to. The dynamical matrix was built again from the force constants that were calculated for the vibrations at Γ, with each of the elements below in turn given another mass, and modes were paired by the overlap of their eigenvectors. A star marks a pair whose squared overlap is under 0.7, where the new mass mixes neighbouring modes and the shift means little. The masses are physical constants.

| Element | Usual mass (amu) | Substituted mass (amu) |
| --- | --- | --- |
| Sn | 118.710 | 123.905 |
| O | 15.999 | 17.999 |

| cm⁻¹ | Symmetry | Sn's share (%), and shift with ¹²⁴Sn (cm⁻¹) | O's share (%), and shift with ¹⁸O (cm⁻¹) |
| --- | --- | --- | --- |
| 83.8 | A | 32, -0.58 | 13, -0.67 |
| 95.5 | A | 15, -0.31 | 17, -1.03 |
| 108.9 | A | 14, -0.34 | 23, -1.61 |
| 111.3 | A | 16, -0.39 | 14, -0.97 |
| 114.3 | A | 13, -0.31 | 28, -1.99 |
| 118.9 | A | 15, -0.42 | 17, -1.30 |
| 122.7 | A | 13, -0.33 | 22, -1.71 |
| 130.3 | A | 11, -0.33 | 22, -1.76 |
| 136.0 | A | 10, -0.29 | 19, -1.66 |
| 142.9 | A | 21, -0.72 | 24, -2.15 |
| 145.1 | A | 25, -0.74 | 21, -1.94 |
| 148.5 | A | 14, -0.41 | 24, -2.27 |
| 154.4 | A | 18, -0.60 | 30, -3.00 |
| 156.4 | A | 11, -0.35 | 27, -2.73 |
| 161.7 | A | 11, -0.36 | 37, -4.14 |
| 167.9 | A | 14, -0.59 | 41, -4.57* |
| 168.4 | A | 9, -0.28 | 52, -5.42* |
| 170.5 | A | 10, -0.35 | 44, -4.01* |
| 173.6 | A | 6, -0.23 | 60, -5.65 |
| 177.7 | A | 29, -1.15 | 27, -3.38 |
| 182.4 | A | 18, -0.67 | 42, -4.94 |
| 184.4 | A | 13, -0.52 | 33, -3.78 |
| 187.0 | A | 6, -0.21 | 41, -4.52* |
| 189.5 | A | 2, -0.09 | 42, -5.02* |
| 192.9 | A | 4, -0.15 | 40, -4.52 |
| 193.5 | A | 1, -0.05 | 54, -5.99* |
| 196.2 | A | 12, -0.49 | 50, -5.34 |
| 199.7 | A | 3, -0.11 | 58, -6.73 |
| 203.0 | A | 3, -0.14 | 43, -5.73 |
| 207.2 | A | 0, -0.02 | 67, -7.86 |
| 211.7 | A | 2, -0.08 | 56, -7.27 |
| 216.7 | A | 1, -0.07 | 55, -6.92 |
| 218.5 | A | 6, -0.26 | 48, -6.64 |
| 221.1 | A | 5, -0.23 | 62, -7.97 |
| 225.5 | A | 5, -0.23 | 61, -8.19 |
| 228.0 | A | 5, -0.22 | 64, -8.67 |
| 232.0 | A | 2, -0.11 | 64, -8.84 |
| 233.2 | A | 4, -0.20 | 58, -8.85 |
| 235.5 | A | 2, -0.11 | 58, -7.87* |
| 237.7 | A | 5, -0.25 | 62, -8.67 |
| 238.0 | A | 1, -0.06 | 79, -10.78* |
| 241.1 | A | 3, -0.13 | 58, -8.12 |
| 243.7 | A | 4, -0.21 | 62, -8.94 |
| 247.5 | A | 2, -0.11 | 65, -9.89 |
| 250.0 | A | 1, -0.07 | 64, -8.75* |
| 251.8 | A | 3, -0.18 | 73, -11.08* |
| 254.4 | A | 2, -0.11 | 72, -10.11 |
| 257.1 | A | 2, -0.08 | 71, -10.91 |
| 261.2 | A | 1, -0.06 | 68, -10.92* |
| 263.1 | A | 2, -0.10 | 74, -9.87* |
| 263.8 | A | 2, -0.11 | 77, -12.80* |
| 264.3 | A | 2, -0.08 | 84, -12.65 |
| 267.6 | A | 2, -0.09 | 70, -10.20 |
| 276.7 | A | 2, -0.13 | 77, -13.06* |
| 277.4 | A | 1, -0.09 | 80, -12.25* |
| 279.4 | A | 1, -0.09 | 73, -11.53 |
| 281.5 | A | 1, -0.07 | 69, -11.71 |
| 283.8 | A | 1, -0.08 | 74, -11.55 |
| 286.2 | A | 2, -0.14 | 62, -10.64 |
| 288.3 | A | 1, -0.06 | 61, -9.84 |
| 291.7 | A | 2, -0.09 | 70, -11.71 |
| 295.6 | A | 1, -0.07 | 66, -11.09* |
| 296.6 | A | 1, -0.08 | 76, -14.02* |
| 299.3 | A | 1, -0.08 | 72, -12.32 |
| 302.6 | A | 5, -0.29 | 57, -10.08 |
| 304.2 | A | 5, -0.30 | 67, -12.58 |
| 306.0 | A | 1, -0.04 | 68, -12.55 |
| 309.0 | A | 2, -0.13 | 78, -13.10* |
| 311.1 | A | 2, -0.14 | 78, -14.54 |
| 311.9 | A | 0, -0.03 | 69, -12.04 |
| 318.5 | A | 2, -0.15 | 75, -13.76 |
| 321.9 | A | 4, -0.26 | 75, -13.93 |
| 324.0 | A | 5, -0.34 | 67, -12.51* |
| 325.6 | A | 2, -0.13 | 77, -15.44* |
| 325.9 | A | 1, -0.05 | 78, -14.15* |
| 330.0 | A | 5, -0.35 | 75, -14.63 |
| 332.8 | A | 3, -0.20 | 75, -14.21 |
| 335.3 | A | 2, -0.11 | 75, -14.48 |
| 337.0 | A | 2, -0.11 | 69, -13.50 |
| 341.7 | A | 1, -0.07 | 78, -15.36* |
| 342.8 | A | 2, -0.17 | 77, -15.24 |
| 345.5 | A | 3, -0.25 | 73, -14.56 |
| 347.8 | A | 2, -0.14 | 76, -15.67* |
| 349.8 | A | 2, -0.12 | 80, -15.92* |
| 354.1 | A | 1, -0.08 | 76, -15.28 |
| 356.8 | A | 1, -0.09 | 80, -15.91 |
| 358.8 | A | 3, -0.19 | 75, -15.34 |
| 362.7 | A | 2, -0.15 | 69, -14.15 |
| 367.0 | A | 1, -0.05 | 77, -16.01 |
| 369.2 | A | 0, -0.03 | 79, -17.00 |
| 370.2 | A | 1, -0.06 | 71, -15.00 |
| 377.1 | A | 1, -0.07 | 73, -15.56 |
| 382.3 | A | 0, -0.04 | 79, -17.19 |
| 391.2 | A | 1, -0.07 | 77, -17.79* |
| 393.7 | A | 1, -0.04 | 88, -19.80* |
| 398.0 | A | 0, -0.02 | 83, -18.99 |
| 404.6 | A | 1, -0.04 | 85, -19.44 |
| 405.7 | A | 2, -0.16 | 74, -17.27 |
| 408.7 | A | 2, -0.14 | 65, -16.31* |
| 414.2 | A | 1, -0.05 | 83, -19.26 |
| 418.8 | A | 1, -0.07 | 76, -18.87 |
| 419.9 | A | 1, -0.05 | 75, -17.75* |
| 421.3 | A | 1, -0.11 | 80, -21.04* |
| 424.3 | A | 1, -0.09 | 83, -18.16* |
| 425.4 | A | 1, -0.05 | 81, -20.34* |
| 429.5 | A | 1, -0.05 | 79, -19.07 |
| 431.6 | A | 0, -0.04 | 85, -20.45 |
| 436.4 | A | 1, -0.05 | 76, -19.28 |
| 440.6 | A | 0, -0.05 | 85, -20.97 |
| 442.3 | A | 1, -0.07 | 83, -21.02 |
| 445.4 | A | 1, -0.08 | 76, -20.34* |
| 448.6 | A | 1, -0.05 | 88, -21.38* |
| 452.1 | A | 2, -0.15 | 72, -19.19 |
| 457.1 | A | 1, -0.09 | 83, -21.95* |
| 458.9 | A | 1, -0.06 | 81, -19.77* |
| 464.8 | A | 1, -0.08 | 83, -21.40* |
| 465.3 | A | 1, -0.06 | 88, -24.07* |
| 467.8 | A | 1, -0.11 | 85, -22.32 |
| 474.6 | A | 0, -0.04 | 80, -21.66 |
| 478.2 | A | 2, -0.16 | 66, -15.38* |
| 481.2 | A | 1, -0.13 | 90, -24.43 |
| 483.5 | A | 3, -0.33 | 81, -24.13* |
| 489.8 | A | 2, -0.23 | 86, -24.10 |
| 492.6 | A | 1, -0.11 | 81, -23.01 |
| 495.0 | A | 1, -0.08 | 78, -22.50* |
| 496.6 | A | 2, -0.22 | 80, -21.93* |
| 500.0 | A | 0, -0.04 | 78, -21.86 |
| 509.3 | A | 1, -0.10 | 81, -24.19 |
| 513.8 | A | 1, -0.15 | 87, -25.98 |
| 515.1 | A | 1, -0.07 | 89, -25.17 |
| 521.2 | A | 1, -0.06 | 77, -23.42* |
| 524.1 | A | 1, -0.12 | 83, -23.08* |
| 525.9 | A | 1, -0.06 | 77, -21.93 |
| 530.8 | A | 1, -0.09 | 85, -25.88 |
| 537.2 | A | 1, -0.08 | 84, -24.80 |
| 542.2 | A | 2, -0.17 | 83, -24.82 |
| 551.9 | A | 2, -0.28 | 90, -28.04 |
| 554.8 | A | 1, -0.07 | 88, -27.70 |
| 560.4 | A | 1, -0.09 | 84, -26.72 |
| 569.2 | A | 0, -0.04 | 85, -27.60 |
| 573.1 | A | 0, -0.02 | 84, -27.18 |
| 575.3 | A | 1, -0.09 | 86, -27.74 |
| 578.0 | A | 1, -0.09 | 88, -28.54 |
| 587.6 | A | 0, -0.05 | 88, -29.23 |
| 594.0 | A | 0, -0.04 | 88, -29.52 |
| 606.7 | A | 0, -0.04 | 86, -29.55 |
| 622.2 | A | 0, -0.04 | 88, -31.33 |
| 627.1 | A | 0, -0.02 | 90, -32.00 |
| 634.0 | A | 1, -0.10 | 91, -32.93 |
| 639.4 | A | 0, -0.02 | 85, -30.80 |
| 653.7 | A | 1, -0.07 | 89, -33.08* |
| 655.3 | A | 1, -0.11 | 93, -35.00* |
| 674.8 | A | 0, -0.01 | 78, -30.04 |
| 679.4 | A | 0, -0.03 | 87, -33.71 |
| 704.2 | A | 0, -0.03 | 79, -31.62 |
| 716.7 | A | 0, -0.04 | 78, -31.96 |
| 731.6 | A | 0, -0.02 | 85, -35.58 |
| 739.2 | A | 0, -0.02 | 89, -37.32 |
| 742.5 | A | 0, -0.03 | 88, -37.62 |
| 748.8 | A | 0, -0.01 | 88, -36.98 |
| 752.7 | A | 0, -0.04 | 90, -38.18 |
| 762.6 | A | 0, -0.01 | 83, -36.62 |
| 768.2 | A | 0, 0.00 | 88, -37.16 |
| 787.5 | A | 0, -0.02 | 87, -38.87 |
| 797.3 | A | 0, -0.01 | 88, -39.94 |
| 842.0 | A | 0, -0.09 | 85, -40.93 |
| 872.4 | A | 0, -0.02 | 85, -42.28 |
| 881.4 | A | 0, -0.03 | 88, -44.83* |
| 881.7 | A | 0, -0.03 | 89, -44.18* |
| 920.3 | A | 0, -0.01 | 82, -42.51 |
| 933.7 | A | 0, -0.01 | 84, -45.46* |
| 935.8 | A | 0, 0.00 | 91, -49.06* |
| 939.2 | A | 0, -0.01 | 89, -47.15* |
| 942.9 | A | 0, -0.01 | 91, -47.71* |
| 957.0 | A | 0, 0.00 | 87, -47.07 |
| 967.6 | A | 0, -0.01 | 83, -45.49 |
| 976.4 | A | 0, -0.01 | 81, -44.66 |

For a small change of mass, or a mode that the element dominates, and unless the mode mixes with a near one of its own symmetry, a shift is close to ω[√(1 − s(1 − m/m′)) − 1], where m and m′ are the two masses and s is the element's share of the kinetic energy. That is exact for a diatomic molecule, and for any mode to first order in the change of mass. For the mode at 957 cm⁻¹ (A) with ¹⁸O that is 957.0 × [√(1 − 0.869 × 0.1111) − 1] = -47.38 cm⁻¹, against -47.07 from the whole matrix. The shifts are harmonic, and leave out the change of volume and the disorder of a mixture of isotopes.

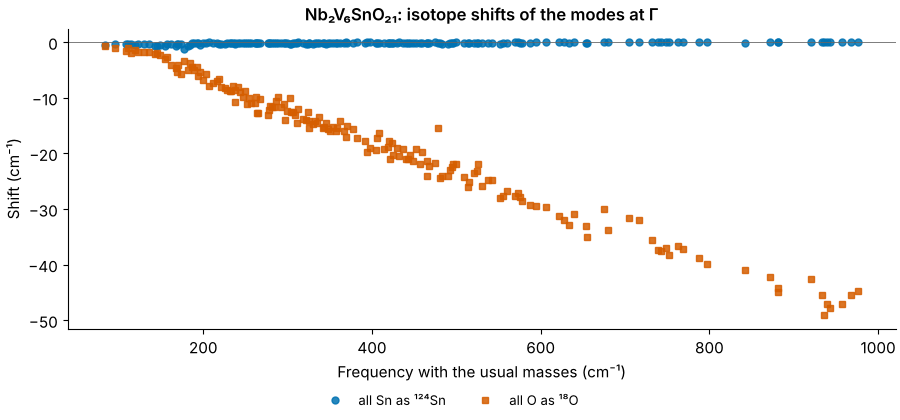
How far each real mode at Γ of ordering F1-193 (P1) moves when all atoms of one element are given another isotope's mass.
